# Raman spectra of a single crystal: RbXeF3, polymorph S2

The nominal charges in RbXeF3 are Rb +1, Xe +2 and F -1.

The modes are from r²SCAN+rVV10, and the response to a field from r²SCAN, in our DFT code.

A single crystal shows a mode's Raman tensor entry by entry. With the laser polarised along i and the analyser along j, a line's area goes as the square of the entry ij, summed over a degenerate mode's partners, times (ν₀ − ν)⁴ (n + 1)/ν, as in a powder. So turning the crystal sorts the lines by symmetry. The tensors are those calculated for the Raman spectrum, in the Cartesian axes of the relaxed cell, and are printed in its log.

The largest area is that of the mode at 480 cm⁻¹ (Ag) in the geometry yy, where the squared entry is 93.0253 Å⁴/amu. With that as 100, at 532 nm and 300 K, the areas are:

| cm⁻¹ | Symmetry | xx | yy | zz | yz | xz | xy |
| --- | --- | --- | --- | --- | --- | --- | --- |
| 34.6 | B2g | 0.0 | 0.0 | 0.0 | 0.0 | 0.8 | 0.0 |
| 35.5 | B3g | 0.0 | 0.0 | 0.0 | 0.1 | 0.0 | 0.0 |
| 50.8 | Ag | 0.3 | 0.2 | 0.4 | 0.0 | 0.0 | 0.0 |
| 53.5 | B2g | 0.0 | 0.0 | 0.0 | 0.0 | 0.4 | 0.0 |
| 67.2 | B3g | 0.0 | 0.0 | 0.0 | 0.1 | 0.0 | 0.0 |
| 67.6 | Ag | 0.0 | 1.8 | 4.2 | 0.0 | 0.0 | 0.0 |
| 68.4 | B2g | 0.0 | 0.0 | 0.0 | 0.0 | 0.1 | 0.0 |
| 76.8 | B1g | 0.0 | 0.0 | 0.0 | 0.0 | 0.0 | 7.0 |
| 79.6 | B2g | 0.0 | 0.0 | 0.0 | 0.0 | 0.3 | 0.0 |
| 79.8 | Ag | 0.0 | 0.3 | 0.4 | 0.0 | 0.0 | 0.0 |
| 90.9 | B3g | 0.0 | 0.0 | 0.0 | 0.2 | 0.0 | 0.0 |
| 93.9 | Ag | 0.1 | 1.0 | 1.1 | 0.0 | 0.0 | 0.0 |
| 109.5 | B1g | 0.0 | 0.0 | 0.0 | 0.0 | 0.0 | 18.4 |
| 116.0 | B3g | 0.0 | 0.0 | 0.0 | 0.6 | 0.0 | 0.0 |
| 122.3 | B3g | 0.0 | 0.0 | 0.0 | 5.7 | 0.0 | 0.0 |
| 129.0 | B3g | 0.0 | 0.0 | 0.0 | 5.3 | 0.0 | 0.0 |
| 152.8 | B3g | 0.0 | 0.0 | 0.0 | 8.6 | 0.0 | 0.0 |
| 167.5 | B1g | 0.0 | 0.0 | 0.0 | 0.0 | 0.0 | 0.3 |
| 173.0 | B2g | 0.0 | 0.0 | 0.0 | 0.0 | 0.2 | 0.0 |
| 186.0 | Ag | 0.0 | 1.2 | 3.5 | 0.0 | 0.0 | 0.0 |
| 201.9 | B3g | 0.0 | 0.0 | 0.0 | 3.5 | 0.0 | 0.0 |
| 205.0 | B2g | 0.0 | 0.0 | 0.0 | 0.0 | 0.0 | 0.0 |
| 225.9 | B2g | 0.0 | 0.0 | 0.0 | 0.0 | 0.0 | 0.0 |
| 241.3 | Ag | 0.0 | 0.0 | 0.5 | 0.0 | 0.0 | 0.0 |
| 245.9 | Ag | 0.1 | 0.1 | 3.5 | 0.0 | 0.0 | 0.0 |
| 266.5 | Ag | 0.0 | 1.6 | 4.8 | 0.0 | 0.0 | 0.0 |
| 469.2 | B3g | 0.0 | 0.0 | 0.0 | 0.6 | 0.0 | 0.0 |
| 479.8 | Ag | 0.8 | 100.0 | 29.2 | 0.0 | 0.0 | 0.0 |
| 497.1 | Ag | 0.2 | 17.0 | 0.1 | 0.0 | 0.0 | 0.0 |
| 515.1 | B3g | 0.0 | 0.0 | 0.0 | 0.1 | 0.0 | 0.0 |

The Raman tensors are static ones, which hold for a laser well below the crystal's electronic transitions. On its k-mesh, r²SCAN+rVV10 gives a gap of 1.85 eV and a smallest direct gap of 1.95 eV. The r²SCAN run for the field gives a gap of 1.85 eV on its own mesh. HSE06 gives 3.27 eV, on the mesh of its run in a field. The laser's 2.33 eV lies within the range of these gaps, so the light may be absorbed, and the scattering may be resonant or nearly so.

These gaps are only a guide to where absorption starts, since semilocal functionals tend to make gaps too small, a k-mesh can miss the band edges, and excitons are left out. The modes' frequencies and symmetries don't depend on the laser, but the strengths are those of scattering far from resonance, and a spectrum measured with this laser may have different ones.

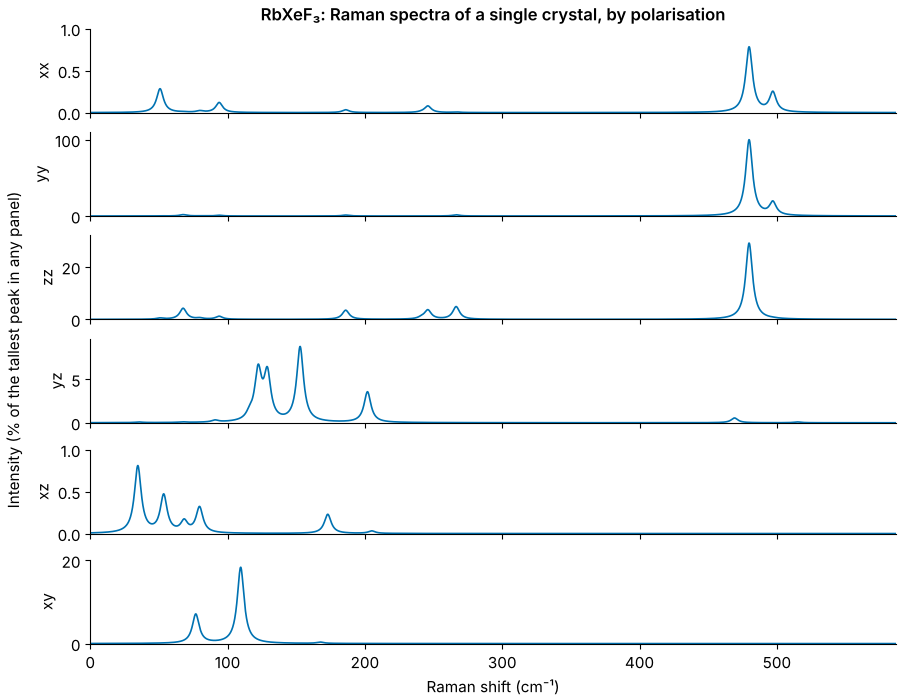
The Raman spectra of a single crystal of polymorph S2 of RbXeF3 at 532 nm and 300 K, with resonance left out. Each panel's two letters are the Cartesian axes along which the incoming and the scattered light are polarised, and each has its own scale. Lines are drawn 6 cm⁻¹ wide.
